# Piezoelectricity, polarisation and second harmonics: GdTlSnS4, polymorph S1

The nominal charges in GdTlSnS4 are Gd +3, Tl +1, Sn +4 and S -2.

## Strained cells

The point group mm2 has no inversion centre, so a strain can polarise the crystal. The relaxed cell was strained in each of the six ways, in both senses, with the atoms held at their fractional places. Each cell gave its polarisation as a Berry phase, its stress and its forces, in r²SCAN+rVV10 with a Hubbard U of 3.8 eV on Gd in our DFT code, on a mesh of 9×3×2 k-points. Shears are engineering strains, and a positive stress is a tension. The phases are along the cell's three vectors, in cycles, and only their changes mean anything. For each cell our DFT code printed the axis, the mesh, and the electronic, ionic and total phases, and returned the stress in GPa, as xx, yy, zz, yz, xz and xy, and the forces in eV/Å:

```
strain xx +1%
b1 9×3×2 -0.00000000 80.00000000 80.00000000
b2 9×3×2 -0.27534720 133.57823128 133.30288408
b3 9×3×2 -0.02069944 138.02069992 138.00000048
stress 1.2797 0.4467 0.4682 0.0000 0.0000 0.0000
S1 0.06811 0.00000 0.06135
S2 -0.12940 0.00000 0.01551
S3 0.12510 0.00000 -0.03496
S4 0.06822 0.00000 -0.06134
S5 -0.02358 0.00000 0.00597
S6 -0.04467 0.00000 0.02281
S7 0.12502 0.00000 0.03494
S8 -0.01677 0.00000 0.00957
S9 0.04972 0.00000 -0.01705
S10 0.04968 0.00000 0.01705
S11 0.01587 0.00000 -0.06686
S12 -0.01673 0.00000 -0.00956
S13 0.01577 0.00000 0.06679
S14 -0.04463 0.00000 -0.02281
S15 -0.12938 0.00000 -0.01556
S16 -0.02358 0.00000 -0.00596
Sn1 -0.02111 0.00000 0.03602
Sn2 -0.05612 0.00000 -0.00923
Sn3 -0.02104 0.00000 -0.03591
Sn4 -0.05613 0.00000 0.00921
Gd1 0.03969 0.00000 0.02491
Gd2 0.03976 0.00000 -0.02489
Gd3 -0.03372 0.00000 0.06190
Gd4 -0.03362 0.00000 -0.06194
Tl1 -0.01543 0.00000 -0.02202
Tl2 -0.01545 0.00000 0.02202
Tl3 0.04221 0.00000 -0.00134
Tl4 0.04221 0.00000 0.00137

strain xx -1%
b1 9×3×2 -0.00000000 80.00000000 80.00000000
b2 9×3×2 -0.27304008 133.57823132 133.30519124
b3 9×3×2 -0.02070033 138.02069992 137.99999959
stress -1.3726 -0.4792 -0.4972 0.0000 0.0000 0.0000
S1 -0.07908 0.00000 -0.06774
S2 0.12972 0.00000 -0.01461
S3 -0.13288 0.00000 0.04237
S4 -0.07921 0.00000 0.06773
S5 0.02388 0.00000 -0.00612
S6 0.05345 0.00000 -0.02663
S7 -0.13279 0.00000 -0.04234
S8 0.01356 0.00000 -0.01022
S9 -0.05089 0.00000 0.01753
S10 -0.05086 0.00000 -0.01752
S11 -0.01405 0.00000 0.06963
S12 0.01352 0.00000 0.01021
S13 -0.01394 0.00000 -0.06955
S14 0.05340 0.00000 0.02664
S15 0.12970 0.00000 0.01465
S16 0.02387 0.00000 0.00611
Sn1 0.02538 0.00000 -0.04199
Sn2 0.06036 0.00000 0.01023
Sn3 0.02530 0.00000 0.04186
Sn4 0.06038 0.00000 -0.01020
Gd1 -0.03966 0.00000 -0.02432
Gd2 -0.03972 0.00000 0.02430
Gd3 0.03607 0.00000 -0.06332
Gd4 0.03596 0.00000 0.06336
Tl1 0.01841 0.00000 0.02168
Tl2 0.01843 0.00000 -0.02168
Tl3 -0.04416 0.00000 0.00215
Tl4 -0.04416 0.00000 -0.00217

strain yy +1%
b1 9×3×2 -0.00000000 80.00000000 80.00000000
b2 9×3×2 -0.26550528 133.57823132 133.31272604
b3 9×3×2 -0.02069994 138.02069994 138.00000000
stress 0.4487 1.2568 0.3618 0.0000 0.0000 0.0000
S1 0.00181 0.00000 0.04222
S2 -0.11347 0.00000 0.01550
S3 -0.00362 0.00000 0.03716
S4 0.00183 0.00000 -0.04222
S5 0.00428 0.00000 0.03917
S6 -0.01398 0.00000 0.00203
S7 -0.00360 0.00000 -0.03716
S8 -0.01038 0.00000 0.07097
S9 0.00875 0.00000 -0.02405
S10 0.00874 0.00000 0.02406
S11 0.00260 0.00000 0.01507
S12 -0.01034 0.00000 -0.07098
S13 0.00261 0.00000 -0.01507
S14 -0.01398 0.00000 -0.00204
S15 -0.11346 0.00000 -0.01556
S16 0.00430 0.00000 -0.03916
Sn1 0.09501 0.00000 0.01367
Sn2 0.02884 0.00000 -0.01560
Sn3 0.09502 0.00000 -0.01362
Sn4 0.02883 0.00000 0.01562
Gd1 0.00557 0.00000 -0.01694
Gd2 0.00556 0.00000 0.01695
Gd3 -0.01353 0.00000 0.01237
Gd4 -0.01352 0.00000 -0.01238
Tl1 -0.00824 0.00000 0.00690
Tl2 -0.00823 0.00000 -0.00690
Tl3 0.01629 0.00000 -0.00474
Tl4 0.01629 0.00000 0.00475

strain yy -1%
b1 9×3×2 0.00000000 80.00000000 80.00000000
b2 9×3×2 -0.28292648 133.57823132 133.29530483
b3 9×3×2 -0.02069994 138.02069994 138.00000000
stress -0.4769 -1.3428 -0.3851 0.0000 0.0000 0.0000
S1 -0.00167 0.00000 -0.04358
S2 0.12397 0.00000 -0.01668
S3 0.00299 0.00000 -0.03877
S4 -0.00169 0.00000 0.04358
S5 -0.00310 0.00000 -0.04108
S6 0.01405 0.00000 -0.00096
S7 0.00297 0.00000 0.03877
S8 0.01420 0.00000 -0.07672
S9 -0.01187 0.00000 0.02962
S10 -0.01185 0.00000 -0.02962
S11 -0.00137 0.00000 -0.01509
S12 0.01416 0.00000 0.07673
S13 -0.00137 0.00000 0.01509
S14 0.01405 0.00000 0.00097
S15 0.12396 0.00000 0.01674
S16 -0.00312 0.00000 0.04108
Sn1 -0.10579 0.00000 -0.01501
Sn2 -0.02926 0.00000 0.01569
Sn3 -0.10580 0.00000 0.01496
Sn4 -0.02925 0.00000 -0.01570
Gd1 -0.00773 0.00000 0.01760
Gd2 -0.00772 0.00000 -0.01760
Gd3 0.01396 0.00000 -0.01372
Gd4 0.01395 0.00000 0.01373
Tl1 0.00918 0.00000 -0.00788
Tl2 0.00918 0.00000 0.00788
Tl3 -0.01752 0.00000 0.00547
Tl4 -0.01752 0.00000 -0.00548

strain zz +1%
b1 9×3×2 0.00000000 80.00000000 80.00000000
b2 9×3×2 -0.27541075 133.57823132 133.30282057
b3 9×3×2 -0.02070036 138.02069994 137.99999958
stress 0.4664 0.3581 1.1797 0.0000 0.0000 0.0000
S1 0.01280 0.00000 0.06663
S2 -0.00419 0.00000 0.02116
S3 0.09034 0.00000 -0.03840
S4 0.01276 0.00000 -0.06660
S5 -0.00637 0.00000 0.03494
S6 -0.01249 0.00000 0.01189
S7 0.09037 0.00000 0.03854
S8 -0.02849 0.00000 0.09997
S9 0.00554 0.00000 -0.06799
S10 0.00553 0.00000 0.06802
S11 0.06892 0.00000 -0.19064
S12 -0.02847 0.00000 -0.10000
S13 0.06889 0.00000 0.19075
S14 -0.01252 0.00000 -0.01192
S15 -0.00420 0.00000 -0.02119
S16 -0.00635 0.00000 -0.03497
Sn1 -0.16305 0.00000 -0.09939
Sn2 0.01694 0.00000 0.03095
Sn3 -0.16315 0.00000 0.09918
Sn4 0.01697 0.00000 -0.03095
Gd1 -0.02958 0.00000 0.01629
Gd2 -0.02962 0.00000 -0.01631
Gd3 0.02472 0.00000 -0.05318
Gd4 0.02462 0.00000 0.05320
Tl1 0.00431 0.00000 -0.02230
Tl2 0.00430 0.00000 0.02230
Tl3 0.02071 0.00000 -0.01856
Tl4 0.02070 0.00000 0.01857

strain zz -1%
b1 9×3×2 -0.00000000 80.00000000 80.00000000
b2 9×3×2 -0.27305659 133.57823132 133.30517473
b3 9×3×2 -0.02069944 138.02069992 138.00000049
stress -0.4988 -0.3890 -1.2468 0.0000 0.0000 0.0000
S1 -0.01475 0.00000 -0.06612
S2 0.00489 0.00000 -0.02288
S3 -0.09588 0.00000 0.03927
S4 -0.01469 0.00000 0.06609
S5 0.00626 0.00000 -0.03513
S6 0.01456 0.00000 -0.00788
S7 -0.09593 0.00000 -0.03941
S8 0.03250 0.00000 -0.10308
S9 -0.00723 0.00000 0.06662
S10 -0.00722 0.00000 -0.06666
S11 -0.07707 0.00000 0.20528
S12 0.03248 0.00000 0.10312
S13 -0.07704 0.00000 -0.20541
S14 0.01460 0.00000 0.00792
S15 0.00489 0.00000 0.02290
S16 0.00624 0.00000 0.03515
Sn1 0.17515 0.00000 0.11255
Sn2 -0.01603 0.00000 -0.03245
Sn3 0.17526 0.00000 -0.11231
Sn4 -0.01606 0.00000 0.03245
Gd1 0.02791 0.00000 -0.01895
Gd2 0.02795 0.00000 0.01898
Gd3 -0.02598 0.00000 0.05851
Gd4 -0.02587 0.00000 -0.05854
Tl1 -0.00334 0.00000 0.02193
Tl2 -0.00334 0.00000 -0.02193
Tl3 -0.02114 0.00000 0.02032
Tl4 -0.02112 0.00000 -0.02032

strain yz +2%
b1 9×3×2 0.00001611 80.00000000 80.00001611
b2 9×3×2 -0.27442607 133.57823132 133.30380525
b3 9×3×2 -0.02069996 138.02069990 137.99999994
stress -0.0203 -0.0279 -0.0405 0.7277 0.0000 0.0000
S1 0.00015 0.08564 -0.00281
S2 0.00002 0.02983 0.00068
S3 -0.00136 0.07345 -0.00576
S4 0.00015 -0.08563 0.00281
S5 -0.00327 0.09346 -0.00153
S6 0.00206 0.00426 0.00200
S7 -0.00136 -0.07345 0.00576
S8 0.00305 0.12226 -0.00709
S9 -0.00093 -0.05012 0.00651
S10 -0.00093 0.05014 -0.00651
S11 0.00082 0.00814 -0.00416
S12 0.00305 -0.12225 0.00709
S13 0.00082 -0.00814 0.00417
S14 0.00206 -0.00426 -0.00200
S15 0.00002 -0.02998 -0.00068
S16 -0.00327 -0.09348 0.00153
Sn1 0.00019 0.02661 -0.00141
Sn2 -0.00264 -0.01696 -0.00232
Sn3 0.00019 -0.02652 0.00141
Sn4 -0.00264 0.01697 0.00232
Gd1 0.00448 -0.03719 0.00436
Gd2 0.00448 0.03720 -0.00435
Gd3 -0.00217 0.03681 0.00419
Gd4 -0.00216 -0.03681 -0.00419
Tl1 0.00132 0.00223 -0.00038
Tl2 0.00132 -0.00223 0.00038
Tl3 -0.00174 -0.00910 0.00014
Tl4 -0.00174 0.00911 -0.00014

strain yz -2%
b1 9×3×2 -0.00001612 80.00000000 79.99998388
b2 9×3×2 -0.27442607 133.57823132 133.30380525
b3 9×3×2 -0.02069996 138.02069990 137.99999994
stress -0.0203 -0.0279 -0.0405 -0.7277 0.0000 0.0000
S1 0.00015 -0.08564 -0.00281
S2 0.00002 -0.02983 0.00068
S3 -0.00136 -0.07345 -0.00576
S4 0.00015 0.08563 0.00281
S5 -0.00327 -0.09346 -0.00153
S6 0.00206 -0.00426 0.00200
S7 -0.00136 0.07345 0.00576
S8 0.00305 -0.12226 -0.00709
S9 -0.00093 0.05012 0.00651
S10 -0.00093 -0.05014 -0.00651
S11 0.00082 -0.00814 -0.00416
S12 0.00305 0.12225 0.00709
S13 0.00082 0.00814 0.00417
S14 0.00206 0.00426 -0.00201
S15 0.00002 0.02998 -0.00068
S16 -0.00327 0.09348 0.00153
Sn1 0.00019 -0.02661 -0.00141
Sn2 -0.00264 0.01696 -0.00232
Sn3 0.00019 0.02652 0.00141
Sn4 -0.00264 -0.01697 0.00232
Gd1 0.00448 0.03719 0.00436
Gd2 0.00448 -0.03720 -0.00435
Gd3 -0.00217 -0.03681 0.00419
Gd4 -0.00216 0.03681 -0.00419
Tl1 0.00132 -0.00223 -0.00038
Tl2 0.00132 0.00223 0.00038
Tl3 -0.00174 0.00910 0.00014
Tl4 -0.00174 -0.00911 -0.00014

strain xz +2%
b1 9×3×2 -0.00000000 80.00000000 80.00000000
b2 9×3×2 -0.27452708 133.57823126 133.30370418
b3 9×3×2 -0.02241568 138.02069995 137.99828426
stress -0.0310 -0.0114 -0.0342 0.0000 0.8929 0.0000
S1 0.15321 0.00000 0.04515
S2 0.02988 0.00000 -0.04571
S3 -0.12502 0.00000 0.18312
S4 -0.15947 0.00000 0.05235
S5 0.00179 0.00000 -0.03353
S6 0.06847 0.00000 -0.05345
S7 0.10183 0.00000 0.16916
S8 0.06437 0.00000 -0.03990
S9 -0.04391 0.00000 0.05688
S10 0.04505 0.00000 0.05536
S11 -0.14445 0.00000 0.16098
S12 -0.06238 0.00000 -0.03209
S13 0.13774 0.00000 0.14098
S14 -0.06386 0.00000 -0.04741
S15 -0.03205 0.00000 -0.04250
S16 -0.00149 0.00000 -0.03210
Sn1 0.10656 0.00000 -0.25977
Sn2 -0.02592 0.00000 -0.01431
Sn3 -0.07621 0.00000 -0.26073
Sn4 0.02405 0.00000 -0.01424
Gd1 0.09477 0.00000 -0.01747
Gd2 -0.09092 0.00000 -0.00878
Gd3 0.13675 0.00000 0.03149
Gd4 -0.13519 0.00000 0.03032
Tl1 -0.01701 0.00000 -0.00618
Tl2 0.01452 0.00000 -0.01004
Tl3 0.01063 0.00000 -0.00335
Tl4 -0.01171 0.00000 -0.00422

strain xz -2%
b1 9×3×2 0.00000000 80.00000000 80.00000000
b2 9×3×2 -0.27452713 133.57823128 133.30370416
b3 9×3×2 -0.01898456 138.02069994 138.00171537
stress -0.0310 -0.0115 -0.0343 0.0000 -0.8929 0.0000
S1 -0.15952 0.00000 -0.05244
S2 -0.03194 0.00000 0.04250
S3 0.10188 0.00000 -0.16911
S4 0.15317 0.00000 -0.04507
S5 -0.00149 0.00000 0.03213
S6 -0.06385 0.00000 0.04736
S7 -0.12497 0.00000 -0.18319
S8 -0.06241 0.00000 0.03215
S9 0.04503 0.00000 -0.05539
S10 -0.04392 0.00000 -0.05685
S11 0.13786 0.00000 -0.14103
S12 0.06433 0.00000 0.03983
S13 -0.14429 0.00000 -0.16091
S14 0.06848 0.00000 0.05351
S15 0.02999 0.00000 0.04572
S16 0.00179 0.00000 0.03351
Sn1 -0.07652 0.00000 0.26053
Sn2 0.02412 0.00000 0.01430
Sn3 0.10628 0.00000 0.25997
Sn4 -0.02585 0.00000 0.01425
Gd1 -0.09099 0.00000 0.00872
Gd2 0.09468 0.00000 0.01753
Gd3 -0.13511 0.00000 -0.03051
Gd4 0.13683 0.00000 -0.03128
Tl1 0.01453 0.00000 0.01004
Tl2 -0.01699 0.00000 0.00617
Tl3 -0.01174 0.00000 0.00420
Tl4 0.01060 0.00000 0.00337

strain xy +2%
b1 9×3×2 0.06080524 80.00000000 80.06080524
b2 9×3×2 -0.27453375 133.57823127 133.30369752
b3 9×3×2 -0.02069990 138.02069992 138.00000002
stress -0.0413 -0.0309 -0.0139 0.0000 0.0000 0.8614
S1 -0.00027 0.01784 -0.00300
S2 0.01433 -0.26939 -0.00163
S3 0.00147 0.00915 -0.00130
S4 -0.00027 0.01788 0.00300
S5 0.00395 -0.04642 -0.00363
S6 0.00004 -0.00920 -0.00102
S7 0.00147 0.00918 0.00130
S8 0.00129 0.00800 -0.00195
S9 -0.00179 0.03221 0.00080
S10 -0.00179 0.03218 -0.00080
S11 0.00172 0.00613 0.00098
S12 0.00129 0.00807 0.00194
S13 0.00172 0.00614 -0.00098
S14 0.00004 -0.00920 0.00102
S15 0.01432 -0.26937 0.00164
S16 0.00394 -0.04637 0.00363
Sn1 -0.01273 0.18715 -0.00167
Sn2 -0.00068 0.01770 0.00128
Sn3 -0.01273 0.18717 0.00167
Sn4 -0.00068 0.01769 -0.00128
Gd1 -0.00758 0.01019 -0.00180
Gd2 -0.00758 0.01018 0.00179
Gd3 0.00288 0.01201 -0.00638
Gd4 0.00287 0.01203 0.00639
Tl1 0.00036 -0.00444 -0.00049
Tl2 0.00036 -0.00444 0.00049
Tl3 -0.00298 0.02897 0.00107
Tl4 -0.00298 0.02897 -0.00107

strain xy -2%
b1 9×3×2 -0.06080524 80.00000000 79.93919476
b2 9×3×2 -0.27453377 133.57823129 133.30369752
b3 9×3×2 -0.02069990 138.02069992 138.00000002
stress -0.0413 -0.0309 -0.0139 0.0000 0.0000 -0.8614
S1 -0.00027 -0.01784 -0.00300
S2 0.01433 0.26939 -0.00163
S3 0.00147 -0.00915 -0.00130
S4 -0.00027 -0.01788 0.00300
S5 0.00395 0.04642 -0.00363
S6 0.00004 0.00920 -0.00102
S7 0.00147 -0.00918 0.00130
S8 0.00129 -0.00800 -0.00195
S9 -0.00179 -0.03221 0.00080
S10 -0.00179 -0.03218 -0.00080
S11 0.00172 -0.00613 0.00098
S12 0.00129 -0.00807 0.00194
S13 0.00172 -0.00614 -0.00098
S14 0.00004 0.00920 0.00102
S15 0.01432 0.26937 0.00164
S16 0.00394 0.04637 0.00363
Sn1 -0.01273 -0.18715 -0.00167
Sn2 -0.00068 -0.01770 0.00128
Sn3 -0.01273 -0.18717 0.00167
Sn4 -0.00068 -0.01769 -0.00128
Gd1 -0.00758 -0.01019 -0.00180
Gd2 -0.00758 -0.01018 0.00179
Gd3 0.00288 -0.01201 -0.00638
Gd4 0.00287 -0.01203 0.00639
Tl1 0.00036 0.00444 -0.00049
Tl2 0.00036 0.00444 0.00049
Tl3 -0.00298 -0.02897 0.00107
Tl4 -0.00298 -0.02897 -0.00107
```

A change of one cycle is a polarisation of one electron's charge times that vector over the volume. For the strain xy the phases change by 0.12161, 0.00000, 0.00000 over 4%. Multiplying by the unstrained vectors, dividing by 680.15 Å³ and by the strain, and taking 1 e/Å² as 16.022 C/m² gives 0.000, -0.272, 0.000 C/m² along x, y and z. Here and below a 3×6 matrix has the polarisation along x, y and z as rows and the strains xx, yy, zz, yz, xz and xy as columns. With the atoms held, and averaged over the symmetry, the piezoelectric tensor e in C/m² is:

```
 0.030  -0.230   0.031   0.000   0.000   0.000
 0.000   0.000   0.000   0.000   0.000  -0.272
 0.000   0.000   0.000   0.000   0.032   0.000
```

Real atoms don't stay put. The strain's forces on them, Λ, shift them by Φ⁻¹Λ, where Φ is the force constants, and the Born charges turn those shifts into a polarisation. The shifts, in Å for a strain of 1, are the following for one atom of each site, along x, y and z:

| Site | xx | yy | zz | yz | xz | xy |
| --- | --- | --- | --- | --- | --- | --- |
| S1 | 0.84 0.00 1.76 | 0.21 0.00 1.12 | 0.70 0.00 2.18 | 0.00 1.87 0.00 | 2.43 0.00 -0.46 | 0.00 0.55 0.00 |
| S2 | -2.03 0.00 0.57 | -1.67 0.00 -0.26 | -1.41 0.00 2.60 | 0.00 -0.99 0.00 | -5.69 0.00 1.80 | 0.00 -3.08 0.00 |
| S3 | 1.28 0.00 1.17 | -0.01 0.00 0.75 | 1.30 0.00 1.05 | 0.00 3.67 0.00 | 3.32 0.00 0.18 | 0.00 0.19 0.00 |
| S5 | 0.20 0.00 0.04 | 0.12 0.00 1.09 | 0.93 0.00 1.94 | 0.00 1.85 0.00 | 1.91 0.00 -0.37 | 0.00 -0.15 0.00 |
| S6 | 0.07 0.00 0.00 | 0.38 0.00 -0.06 | 1.11 0.00 0.34 | 0.00 -0.64 0.00 | -0.46 0.00 -0.09 | 0.00 0.37 0.00 |
| S8 | -0.22 0.00 0.03 | -0.02 0.00 1.03 | 0.19 0.00 1.89 | 0.00 2.63 0.00 | 3.17 0.00 -0.02 | 0.00 0.69 0.00 |
| S9 | 2.24 0.00 0.69 | 0.50 0.00 0.08 | 0.66 0.00 0.02 | 0.00 0.10 0.00 | 0.11 0.00 -0.21 | 0.00 0.86 0.00 |
| S11 | -1.14 0.00 -0.80 | 0.18 0.00 0.39 | -2.63 0.00 -0.90 | 0.00 1.05 0.00 | -9.62 0.00 0.99 | 0.00 -0.42 0.00 |
| Sn1 | -0.89 0.00 0.11 | -0.46 0.00 0.04 | -1.82 0.00 -1.60 | 0.00 1.17 0.00 | 6.12 0.00 2.23 | 0.00 -1.61 0.00 |
| Sn2 | 0.47 0.00 0.26 | 0.53 0.00 0.48 | 0.92 0.00 1.24 | 0.00 1.41 0.00 | 1.31 0.00 -0.50 | 0.00 0.97 0.00 |
| Gd1 | 0.55 0.00 0.91 | 0.37 0.00 0.17 | 1.14 0.00 0.24 | 0.00 1.80 0.00 | 1.82 0.00 0.24 | 0.00 0.22 0.00 |
| Gd3 | -0.76 0.00 0.23 | -0.07 0.00 -0.35 | 0.83 0.00 -1.78 | 0.00 -0.82 0.00 | -1.38 0.00 -0.48 | 0.00 0.40 0.00 |
| Tl1 | -1.72 0.00 -1.47 | -0.80 0.00 -0.99 | -0.95 0.00 -3.42 | 0.00 -1.35 0.00 | -5.27 0.00 -2.75 | 0.00 -0.19 0.00 |
| Tl3 | 1.10 0.00 0.89 | 0.73 0.00 -0.28 | -0.97 0.00 -0.02 | 0.00 -0.71 0.00 | 8.56 0.00 -0.55 | 0.00 1.19 0.00 |

They add this to e, in C/m²:

```
-0.185   0.091   0.011   0.000   0.000   0.000
 0.000   0.000   0.000   0.000   0.000   0.356
 0.000   0.000   0.000   0.000  -0.334   0.000
```

So the whole tensor is:

```
-0.154  -0.139   0.042   0.000   0.000   0.000
 0.000   0.000   0.000   0.000   0.000   0.084
 0.000   0.000   0.000   0.000  -0.302   0.000
```

Its largest entry has a size of 0.30 ± 0.01 C/m². Worked out again, it changes by 0.003 with every frequency raised by 0.06%, as the tests moved the first frozen mode, with its noise added in quadrature; by 0.001 with the field's response from the other k-mesh. In quadrature those give 0.003.

The same shifts lower the elastic constants by ΛᵀΦ⁻¹Λ/V, from a mean of 128.0 GPa for C₁₁, C₂₂ and C₃₃ with the atoms held to 89.4. At zero field, in GPa, they are:

```
 90.6   31.8   28.1    0.0    0.0    0.0
 31.8  112.7   24.8    0.0    0.0    0.0
 28.1   24.8   64.8    0.0    0.0    0.0
  0.0    0.0    0.0   17.3    0.0    0.0
  0.0    0.0    0.0    0.0    7.9    0.0
  0.0    0.0    0.0    0.0    0.0   28.1
```

The response to a stress is d = e C⁻¹, in pC/N:

```
 -1.90   -1.12    1.90    0.00    0.01    0.00
  0.00    0.00    0.00    0.00    0.00    2.98
  0.01    0.00   -0.01    0.00  -38.24    0.00
```

Over all directions, the largest longitudinal coefficient, the charge on two faces for a force across them, is 14.4 ± 0.4 pC/N, along (-0.59, 0.01, -0.81). Worked out again, it changes by 0.39 with every frequency raised by 0.06%, as the tests moved the first frozen mode, with its noise added in quadrature; by 0.05 with the field's response from the other k-mesh. In quadrature those give 0.39. The strained cells' mesh, cutoff and step weren't tested, and aren't in these error bars. In Kelvin's form, which doubles the shear constants, the lowest eigenvalue of the elastic constants is 15.8 GPa.

The log of the vibrations tells of the spins and the U.

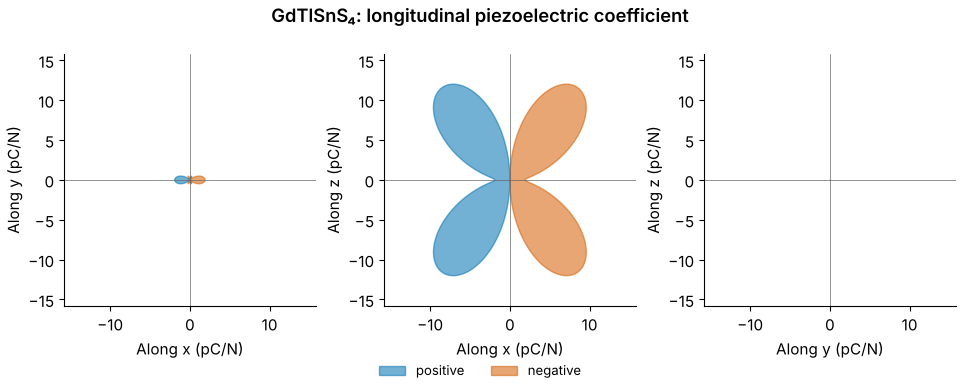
The longitudinal piezoelectric coefficient of polymorph S1 of GdTlSnS4 in the three Cartesian planes. The distance from the centre is its size along that direction, and the colour its sign. A plane that looks empty has almost none.

## Polarisation

The point group mm2 is polar. A polarisation has a meaning only against a non-polar reference, and the nearest centrosymmetric arrangement that was found in this cell needs an atom to move by 1.12 Å, so none is given.

## Second harmonics

The second-harmonic coefficients weren't calculated in these runs, since third-order perturbation theory was used only without spin.

The error bars are numerical, and rounded up. They leave out the functional's own error, which is usually the larger, and all effects of temperature.

These are this log's own runs. The modes and the unstrained crystal's tensors are from those of the earlier logs, whose wall times name their builds.

```
Our DFT code, r²SCAN+rVV10+U with spin, the stress and forces of a strained cell: 28 atoms (Pmc2_1 at rest), 9×3×2 k-points, 500 eV, 36 s (median of 12 runs) on one NVIDIA H100 GPU
```

## Limits

All values are at 0 K, for a single domain.
